# The search for the structures of PtPb3Cl10

The nominal charges in PtPb3Cl10 are Pt +4, Pb +2 and Cl -1. A search relaxed 34883 starts, in cells of up to 56 atoms, and found 3200 distinct states, numbered from the lowest. These energies come from a learned interatomic potential, not from DFT, and are for static structures at zero pressure. They are in meV per atom above the lowest state. A structure is given by its space group, its conventional cell in Å and degrees, and one atom of each site, with its Wyckoff position and fractional coordinates. Wave vectors and meshes refer to the primitive cell that was calculated, which isn't always the one printed. An atom's neighbours are those within 1.2 times the distance of its nearest, with each distance scaled by the two atoms' covalent radii, and any within the sum of those radii.

## The course of the search

Of the states, 14 lie within 5 meV/atom of the lowest, 63 within 10, 505 within 25, 1691 within 50 and 2878 within 100. After the first search, 3 more lineages each began from starts of their own, and then all were merged. Before the merger the first search ended at +1.4 meV/atom, and the others at +3.4, +1.1 and 0.0. No start reached the lowest state directly: it came from changing or reordering another, so a lower state may well exist. Within 50 meV/atom of it, starts reached 1689 states, 1235 of them only once and 179 twice. By the Chao1 estimate about 4233 more in that range were missed.

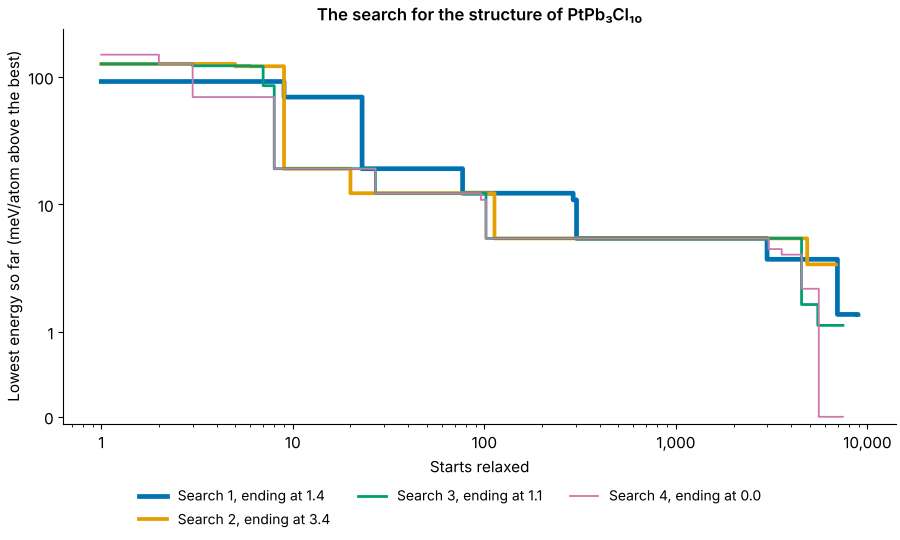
The lowest energy against the number of starts in 4 independent searches, which ended at 1.4, 3.4, 1.1 and 0.0 meV/atom above the lowest state. They were then merged, and 3,960 more starts, not shown, found nothing lower. The energy axis is linear up to 1 meV/atom and logarithmic above.

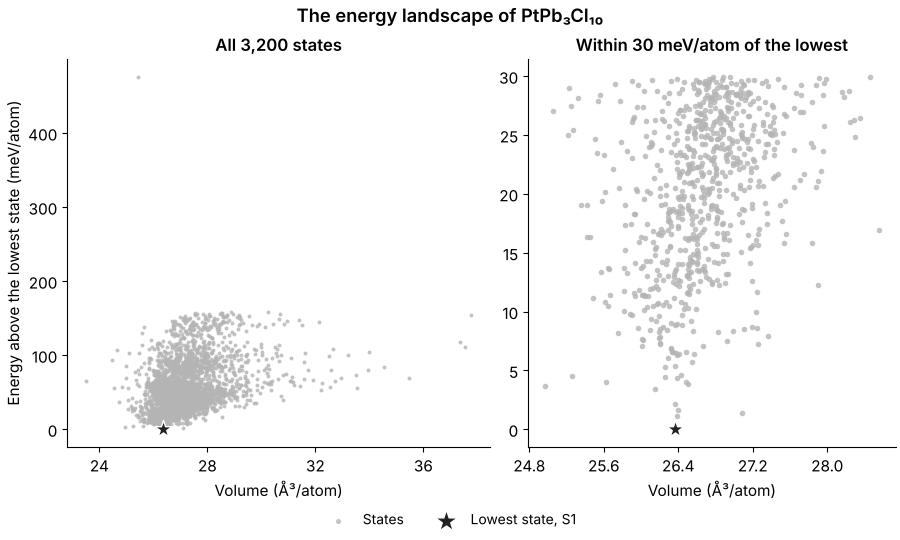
The energy and volume of the 3,200 states that the search relaxed fully, of which 737 lie within 30 meV/atom of the lowest. The lowest, S1, has space group P-1 and 26.37 Å³/atom. Only the lower starts were followed to the end, so high states are under-counted.

## The low-lying structures

S1, with 28 atoms in the cell that was calculated:
P-1; a 6.590, b 9.790, c 11.655, α 89.8, β 79.8, γ 86.2
Pt 1d 0.500 0.000 0.000
Pt 1f 0.500 0.000 0.500
Pb 2i 0.013 0.741 0.004
Pb 2i 0.002 0.259 0.491
Pb 2i 0.332 0.467 0.719
Cl 2i 0.628 0.875 0.644
Cl 2i 0.174 0.995 0.114
Cl 2i 0.935 0.313 0.260
Cl 2i 0.440 0.798 0.414
Cl 2i 0.540 0.213 0.075
Cl 2i 0.651 0.892 0.144
Cl 2i 0.169 0.003 0.609
Cl 2i 0.987 0.328 0.752
Cl 2i 0.741 0.521 0.039
Cl 2i 0.259 0.479 0.476
Pt has 6 Cl at 2.31–2.32 Å; Pb has 5 or 8 Cl at 2.68–3.20 Å (uncounted ones from 3.27).
Volume 26.37 Å³/atom. Energy 0.0 meV/atom.
By those neighbours, no two Pt share an anion; the Pb polyhedra share corners and edges with one another and form a three-dimensional network. All the bonds between cations and anions together form a three-dimensional network.

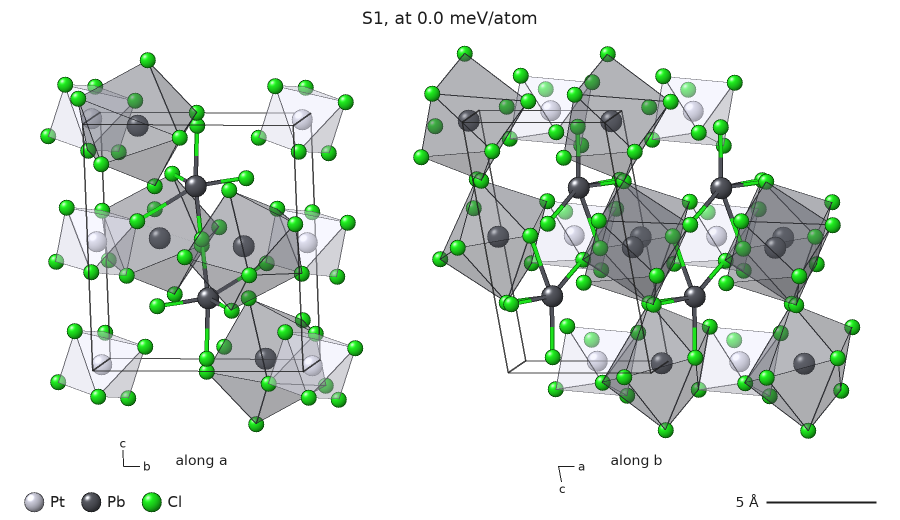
S1, at 0.0 meV/atom, seen along a (left) and along b (right), with its conventional cell outlined. Polyhedra are drawn round Pt and Pb where four to nine neighbours enclose it.

S2, with 42 atoms in the cell that was calculated:
P1; a 6.592, b 11.436, c 15.187, α 99.5, β 95.5, γ 98.5
Pt 0.226 0.044 0.935
Pt 0.227 0.718 0.598
Pt 0.226 0.376 0.269
Pb 0.054 0.261 0.611
Pb 0.724 0.207 0.845
Pb 0.728 0.554 0.689
Pb 0.386 0.835 0.256
Pb 0.735 0.887 0.508
Pb 0.713 0.209 0.355
Pb 0.385 0.494 0.914
Pb 0.740 0.551 0.176
Pb 0.737 0.873 0.028
Cl 0.358 0.029 0.799
Cl 0.460 0.006 0.413
Cl 0.895 0.970 0.862
Cl 0.556 0.792 0.673
Cl 0.979 0.414 0.776
Cl 0.464 0.349 0.759
Cl 0.183 0.909 0.581
Cl 0.790 0.097 0.670
Cl 0.278 0.526 0.616
Cl 0.079 0.398 0.402
Cl 0.368 0.695 0.465
Cl 0.655 0.995 0.196
Cl 0.898 0.644 0.523
Cl 0.553 0.448 0.346
Cl 0.984 0.087 0.453
Cl 0.708 0.327 0.541
Cl 0.179 0.569 0.252
Cl 0.735 0.763 0.326
Cl 0.265 0.185 0.287
Cl 0.093 0.061 0.072
Cl 0.372 0.356 0.136
Cl 0.655 0.661 0.862
Cl 0.898 0.304 0.192
Cl 0.557 0.120 0.007
Cl 0.983 0.748 0.120
Cl 0.462 0.675 0.087
Cl 0.167 0.237 0.923
Cl 0.730 0.431 0.991
Cl 0.276 0.854 0.950
Cl 0.086 0.737 0.733
Pt has 6 Cl at 2.30–2.33 Å; Pb has 5 to 8 Cl at 2.68–3.28 Å (uncounted ones from 3.26).
Volume 26.39 Å³/atom. Energy +1.1 meV/atom.
By those neighbours, no two Pt share an anion; the Pb polyhedra share corners and edges with one another and form a three-dimensional network. All the bonds between cations and anions together form a three-dimensional network.

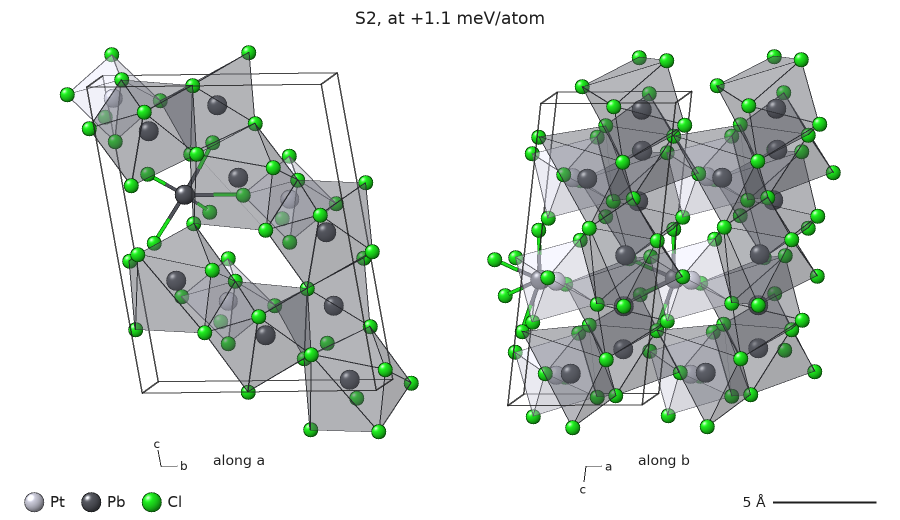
S2, at +1.1 meV/atom, seen along a (left) and along b (right), with its conventional cell outlined. Polyhedra are drawn round Pt and Pb where four to nine neighbours enclose it.

S3, with 28 atoms in the cell that was calculated:
P-1; a 6.496, b 8.996, c 13.613, α 105.7, β 96.6, γ 92.7
Pt 1b 0.000 0.000 0.500
Pt 1c 0.000 0.500 0.000
Pb 2i 0.487 0.761 0.601
Pb 2i 0.012 0.618 0.285
Pb 2i 0.522 0.220 0.080
Cl 2i 0.685 0.895 0.788
Cl 2i 0.722 0.083 0.587
Cl 2i 0.750 0.980 0.068
Cl 2i 0.211 0.048 0.657
Cl 2i 0.916 0.748 0.503
Cl 2i 0.783 0.358 0.296
Cl 2i 0.722 0.587 0.087
Cl 2i 0.666 0.485 0.611
Cl 2i 0.923 0.647 0.888
Cl 2i 0.785 0.295 0.889
Pt has 6 Cl at 2.31–2.33 Å; Pb has 4 or 7 Cl at 2.65–3.14 Å (uncounted ones from 3.19).
Volume 27.08 Å³/atom. Energy +1.4 meV/atom.
By those neighbours, no two Pt share an anion; the Pb polyhedra share corners and edges with one another and form sheets. All the bonds between cations and anions together form a three-dimensional network.

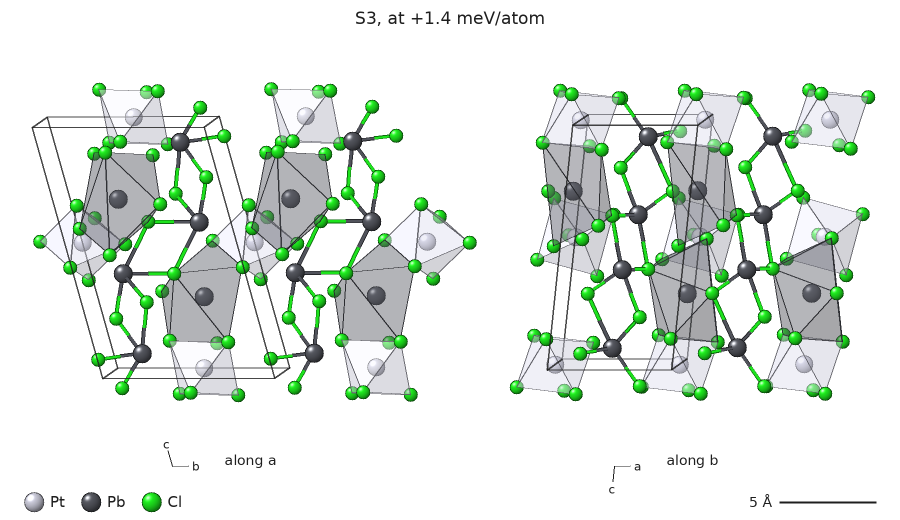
S3, at +1.4 meV/atom, seen along a (left) and along b (right), with its conventional cell outlined. Polyhedra are drawn round Pt and Pb where four to nine neighbours enclose it.

S4, with 42 atoms in the cell that was calculated:
P1; a 6.587, b 11.395, c 15.254, α 99.6, β 100.2, γ 92.0
Pt 0.232 0.045 0.935
Pt 0.221 0.716 0.600
Pt 0.228 0.377 0.269
Pb 0.055 0.213 0.634
Pb 0.733 0.219 0.858
Pb 0.723 0.541 0.678
Pb 0.389 0.878 0.236
Pb 0.713 0.893 0.515
Pb 0.737 0.204 0.349
Pb 0.387 0.536 0.894
Pb 0.736 0.555 0.187
Pb 0.743 0.860 0.022
Cl 0.285 0.127 0.811
Cl 0.461 0.033 0.400
Cl 0.902 0.970 0.862
Cl 0.550 0.792 0.673
Cl 0.981 0.382 0.791
Cl 0.467 0.379 0.744
Cl 0.080 0.889 0.657
Cl 0.711 0.097 0.657
Cl 0.360 0.542 0.543
Cl 0.183 0.287 0.390
Cl 0.265 0.801 0.477
Cl 0.737 0.995 0.210
Cl 0.891 0.642 0.526
Cl 0.557 0.451 0.344
Cl 0.985 0.059 0.467
Cl 0.787 0.345 0.546
Cl 0.084 0.548 0.329
Cl 0.656 0.745 0.322
Cl 0.373 0.207 0.209
Cl 0.179 0.964 0.058
Cl 0.273 0.468 0.149
Cl 0.731 0.660 0.876
Cl 0.901 0.300 0.194
Cl 0.562 0.117 0.008
Cl 0.983 0.724 0.135
Cl 0.461 0.704 0.073
Cl 0.097 0.222 0.991
Cl 0.659 0.413 0.988
Cl 0.368 0.871 0.879
Cl 0.168 0.632 0.723
Pt has 6 Cl at 2.30–2.33 Å; Pb has 5 to 8 Cl at 2.68–3.24 Å (uncounted ones from 3.27).
Volume 26.39 Å³/atom. Energy +1.6 meV/atom.
By those neighbours, no two Pt share an anion; the Pb polyhedra share corners and edges with one another and form a three-dimensional network. All the bonds between cations and anions together form a three-dimensional network.

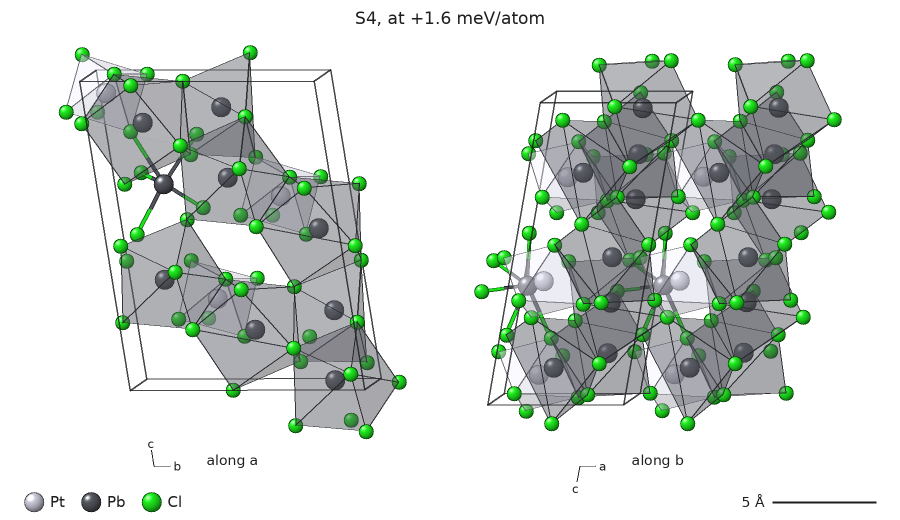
S4, at +1.6 meV/atom, seen along a (left) and along b (right), with its conventional cell outlined. Polyhedra are drawn round Pt and Pb where four to nine neighbours enclose it.

S5, with 28 atoms in the cell that was calculated:
P-1; a 7.630, b 8.463, c 11.615, α 87.6, β 85.7, γ 81.0
Pt 1h 0.500 0.500 0.500
Pt 1c 0.000 0.500 0.000
Pb 2i 0.569 0.807 0.117
Pb 2i 0.210 0.754 0.746
Pb 2i 0.082 0.802 0.375
Cl 2i 0.751 0.924 0.311
Cl 2i 0.430 0.775 0.517
Cl 2i 0.064 0.229 0.048
Cl 2i 0.784 0.126 0.840
Cl 2i 0.083 0.129 0.387
Cl 2i 0.467 0.863 0.892
Cl 2i 0.702 0.477 0.008
Cl 2i 0.798 0.515 0.460
Cl 2i 0.964 0.548 0.196
Cl 2i 0.543 0.479 0.696
Pt has 6 Cl at 2.31–2.32 Å; Pb has 5 or 8 Cl at 2.68–3.39 Å (uncounted ones from 3.25).
Volume 26.36 Å³/atom. Energy +2.2 meV/atom.
By those neighbours, no two Pt share an anion; the Pb polyhedra share corners and edges with one another and form sheets. All the bonds between cations and anions together form a three-dimensional network.

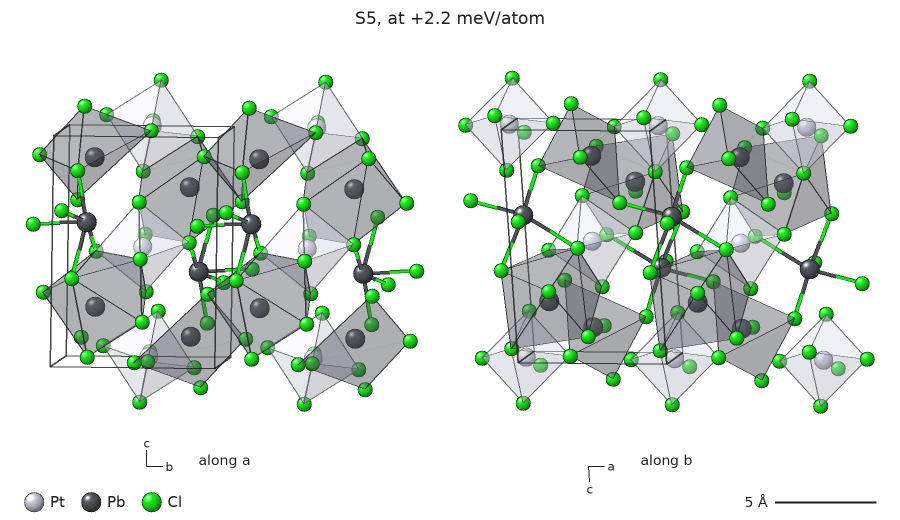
S5, at +2.2 meV/atom, seen along a (left) and along b (right), with its conventional cell outlined. Polyhedra are drawn round Pt and Pb where four to nine neighbours enclose it.

S6, with 28 atoms in the cell that was calculated:
Cc; a 15.300, b 11.230, c 10.630, α 90.0, β 126.7, γ 90.0
Pt 4a 0.873 0.850 0.864
Pb 4a 0.700 0.541 0.665
Pb 4a 0.623 0.077 0.496
Pb 4a 0.915 0.720 0.552
Cl 4a 0.736 0.171 0.095
Cl 4a 0.999 0.909 0.824
Cl 4a 0.899 0.368 0.799
Cl 4a 0.506 0.636 0.630
Cl 4a 0.751 0.782 0.909
Cl 4a 0.924 0.656 0.867
Cl 4a 0.824 0.952 0.348
Cl 4a 0.112 0.809 0.582
Cl 4a 0.759 0.459 0.954
Cl 4a 0.557 0.963 0.197
Pt has 6 Cl at 2.30–2.34 Å; Pb has 6 or 7 Cl at 2.70–3.17 Å (uncounted ones from 3.27).
Volume 26.15 Å³/atom. Energy +3.4 meV/atom.
By those neighbours, no two Pt share an anion; the Pb polyhedra share corners, edges and faces with one another and form a three-dimensional network. All the bonds between cations and anions together form a three-dimensional network.

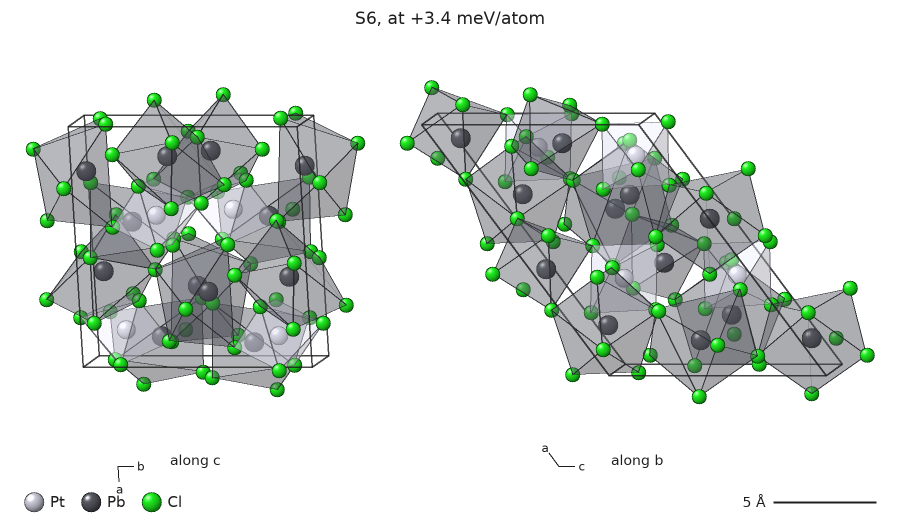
S6, at +3.4 meV/atom, seen along c (left) and along b (right), with its conventional cell outlined. Polyhedra are drawn round Pt and Pb.

S7, with 28 atoms in the cell that was calculated:
P-1; a 8.991, b 9.072, c 9.662, α 105.2, β 106.6, γ 100.7
Pt 2i 0.285 0.415 0.664
Pb 2i 0.992 0.917 0.195
Pb 2i 0.686 0.246 0.490
Pb 2i 0.666 0.207 0.974
Cl 2i 0.545 0.750 0.341
Cl 2i 0.288 0.437 0.432
Cl 2i 0.332 0.000 0.856
Cl 2i 0.132 0.654 0.207
Cl 2i 0.008 0.197 0.088
Cl 2i 0.335 0.031 0.278
Cl 2i 0.940 0.808 0.471
Cl 2i 0.874 0.415 0.325
Cl 2i 0.717 0.603 0.103
Cl 2i 0.498 0.642 0.788
Pt has 6 Cl at 2.29–2.34 Å; Pb has 6 to 8 Cl at 2.66–3.25 Å (uncounted ones from 3.32).
Volume 24.96 Å³/atom. Energy +3.7 meV/atom.
By those neighbours, no two Pt share an anion; the Pb polyhedra share corners, edges and faces with one another and form sheets. All the bonds between cations and anions together form a three-dimensional network.

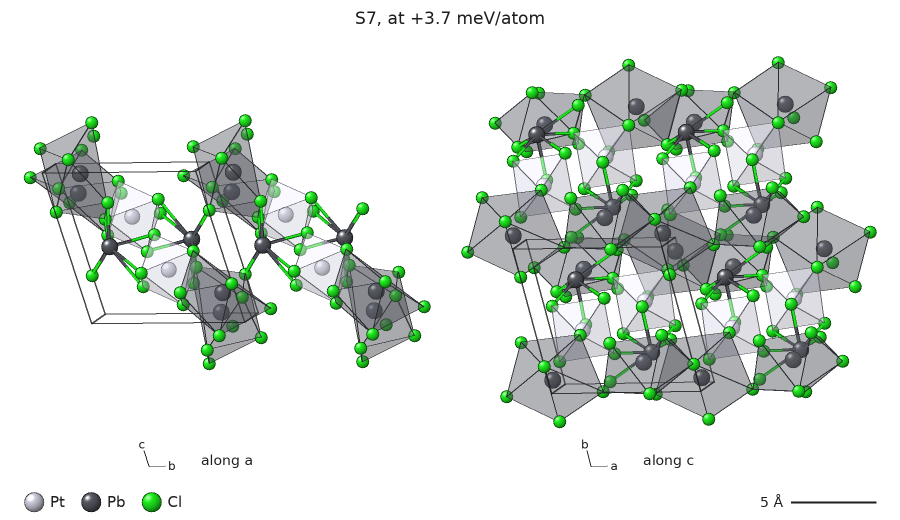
S7, at +3.7 meV/atom, seen along a (left) and along c (right), with its conventional cell outlined. Polyhedra are drawn round Pt and Pb where four to nine neighbours enclose it.

S8, with 56 atoms in the cell that was calculated:
P-1; a 6.608, b 15.014, c 15.405, α 80.0, β 84.9, γ 81.2
Pt 1d 0.500 0.000 0.000
Pt 2i 0.500 0.251 0.249
Pt 1h 0.500 0.500 0.500
Pb 2i 0.013 0.372 0.633
Pb 2i 0.004 0.376 0.118
Pb 2i 0.344 0.604 0.114
Pb 2i 0.004 0.873 0.132
Pb 2i 0.999 0.875 0.616
Pb 2i 0.344 0.093 0.626
Cl 2i 0.623 0.754 0.887
Cl 2i 0.375 0.649 0.443
Cl 2i 0.951 0.283 0.974
Cl 2i 0.436 0.601 0.803
Cl 2i 0.547 0.146 0.931
Cl 2i 0.763 0.551 0.559
Cl 2i 0.172 0.306 0.300
Cl 2i 0.031 0.535 0.209
Cl 2i 0.750 0.276 0.763
Cl 2i 0.257 0.482 0.998
Cl 2i 0.625 0.257 0.383
Cl 2i 0.178 0.054 0.058
Cl 2i 0.905 0.785 0.477
Cl 2i 0.433 0.104 0.302
Cl 2i 0.704 0.491 0.371
Cl 2i 0.652 0.019 0.124
Cl 2i 0.172 0.804 0.802
Cl 2i 0.996 0.039 0.710
Cl 2i 0.730 0.776 0.262
Cl 2i 0.259 0.978 0.499
Pt has 6 Cl at 2.31–2.32 Å; Pb has 4 to 8 Cl at 2.66–3.30 Å (uncounted ones from 3.24).
Volume 26.50 Å³/atom. Energy +3.9 meV/atom.
By those neighbours, no two Pt share an anion; the Pb polyhedra share corners and edges with one another and form a three-dimensional network. All the bonds between cations and anions together form a three-dimensional network.

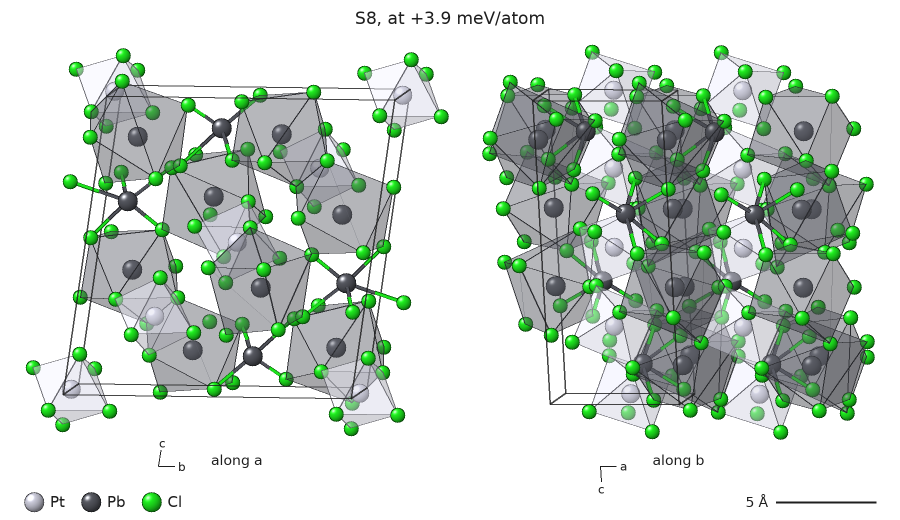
S8, at +3.9 meV/atom, seen along a (left) and along b (right), with its conventional cell outlined. Polyhedra are drawn round Pt and Pb where four to nine neighbours enclose it.

S9, with 56 atoms in the cell that was calculated:
P-1; a 9.756, b 11.651, c 13.250, α 80.0, β 90.0, γ 90.0
Pt 1h 0.500 0.500 0.500
Pt 1f 0.500 0.000 0.500
Pt 1e 0.500 0.500 0.000
Pt 1d 0.500 0.000 0.000
Pb 2i 0.267 0.500 0.250
Pb 2i 0.784 0.000 0.250
Pb 2i 0.025 0.220 0.416
Pb 2i 0.216 0.500 0.750
Pb 2i 0.734 0.000 0.750
Pb 2i 0.975 0.220 0.916
Cl 2i 0.625 0.142 0.562
Cl 2i 0.514 0.614 0.338
Cl 2i 0.809 0.753 0.745
Cl 2i 0.296 0.089 0.532
Cl 2i 0.602 0.645 0.573
Cl 2i 0.285 0.573 0.524
Cl 2i 0.511 0.108 0.336
Cl 2i 0.809 0.247 0.755
Cl 2i 0.978 0.537 0.621
Cl 2i 0.020 0.979 0.378
Cl 2i 0.375 0.142 0.062
Cl 2i 0.486 0.614 0.838
Cl 2i 0.829 0.755 0.231
Cl 2i 0.296 0.912 0.969
Cl 2i 0.715 0.573 0.025
Cl 2i 0.397 0.645 0.073
Cl 2i 0.489 0.108 0.836
Cl 2i 0.828 0.245 0.270
Cl 2i 0.022 0.537 0.121
Cl 2i 0.980 0.979 0.878
Pt has 6 Cl at 2.31–2.32 Å; Pb has 4 or 8 Cl at 2.65–3.26 Å (uncounted ones from 3.29).
Volume 26.49 Å³/atom. Energy +4.0 meV/atom.
By those neighbours, no two Pt share an anion; the Pb polyhedra share corners and edges with one another and form sheets. All the bonds between cations and anions together form a three-dimensional network.

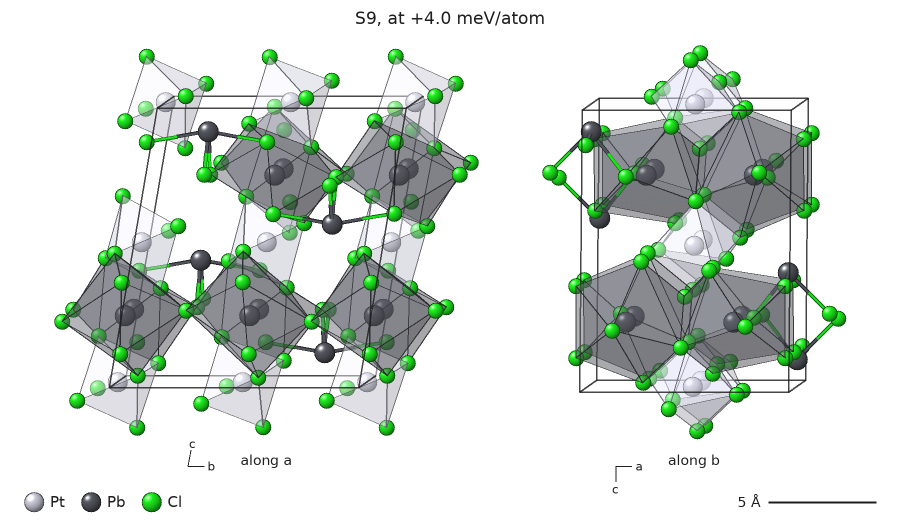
S9, at +4.0 meV/atom, seen along a (left) and along b (right), with its conventional cell outlined. Polyhedra are drawn round Pt and Pb where four to nine neighbours enclose it.

S10, with 28 atoms in the cell that was calculated:
P21; a 6.596, b 10.576, c 10.292, α 90.0, β 92.4, γ 90.0
Pt 2a 0.431 0.468 0.217
Pb 2a 0.879 0.331 0.888
Pb 2a 0.665 0.076 0.206
Pb 2a 0.063 0.915 0.527
Cl 2a 0.420 0.070 0.604
Cl 2a 0.122 0.641 0.570
Cl 2a 0.667 0.803 0.650
Cl 2a 0.128 0.571 0.247
Cl 2a 0.697 0.869 0.968
Cl 2a 0.030 0.092 0.098
Cl 2a 0.522 0.633 0.086
Cl 2a 0.832 0.838 0.290
Cl 2a 0.658 0.404 0.676
Cl 2a 0.264 0.864 0.814
Pt has 6 Cl at 2.30–2.33 Å; Pb has 5 or 8 Cl at 2.69–3.23 Å (uncounted ones from 3.26).
Volume 25.62 Å³/atom. Energy +4.0 meV/atom.
By those neighbours, no two Pt share an anion; the Pb polyhedra share corners and edges with one another and form sheets. All the bonds between cations and anions together form a three-dimensional network.

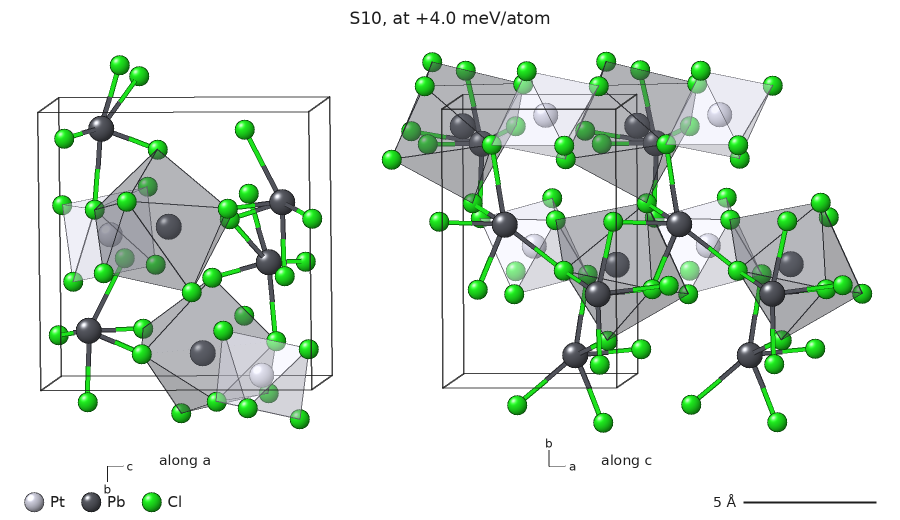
S10, at +4.0 meV/atom, seen along a (left) and along c (right), with its conventional cell outlined. Polyhedra are drawn round Pt and Pb where four to nine neighbours enclose it.

S11, with 56 atoms in the cell that was calculated:
P1; a 7.555, b 8.435, c 23.477, α 88.8, β 87.8, γ 81.3
Pt 0.785 0.506 0.904
Pt 0.254 0.500 0.654
Pt 0.739 0.498 0.408
Pt 0.306 0.489 0.158
Pb 0.832 0.807 0.712
Pb 0.682 0.196 0.595
Pb 0.458 0.758 0.528
Pb 0.060 0.247 0.779
Pb 0.360 0.806 0.839
Pb 0.212 0.207 0.963
Pb 0.881 0.777 0.216
Pb 0.752 0.187 0.095
Pb 0.502 0.771 0.021
Pb 0.569 0.211 0.275
Pb 0.300 0.798 0.349
Pb 0.148 0.204 0.467
Cl 0.022 0.925 0.808
Cl 0.717 0.781 0.913
Cl 0.321 0.229 0.677
Cl 0.034 0.119 0.573
Cl 0.363 0.134 0.847
Cl 0.718 0.862 0.601
Cl 0.551 0.087 0.995
Cl 0.477 0.880 0.733
Cl 0.955 0.475 0.657
Cl 0.083 0.521 0.883
Cl 0.854 0.230 0.894
Cl 0.486 0.492 0.925
Cl 0.227 0.551 0.751
Cl 0.186 0.771 0.631
Cl 0.798 0.137 0.707
Cl 0.843 0.487 0.000
Cl 0.283 0.451 0.557
Cl 0.727 0.525 0.807
Cl 0.554 0.525 0.651
Cl 0.202 0.882 0.953
Cl 0.962 0.893 0.319
Cl 0.666 0.773 0.421
Cl 0.369 0.213 0.174
Cl 0.100 0.107 0.068
Cl 0.309 0.122 0.353
Cl 0.739 0.865 0.103
Cl 0.488 0.079 0.501
Cl 0.533 0.898 0.250
Cl 0.010 0.475 0.142
Cl 0.039 0.516 0.393
Cl 0.804 0.224 0.395
Cl 0.438 0.480 0.422
Cl 0.605 0.500 0.173
Cl 0.249 0.763 0.141
Cl 0.238 0.520 0.254
Cl 0.781 0.470 0.505
Cl 0.373 0.452 0.061
Cl 0.699 0.532 0.311
Cl 0.880 0.113 0.202
Cl 0.156 0.868 0.459
Pt has 6 Cl at 2.30–2.33 Å; Pb has 4 to 8 Cl at 2.67–3.34 Å (uncounted ones from 3.22).
Volume 26.39 Å³/atom. Energy +4.3 meV/atom.
By those neighbours, no two Pt share an anion; the Pb polyhedra share corners and edges with one another and form sheets. All the bonds between cations and anions together form a three-dimensional network.

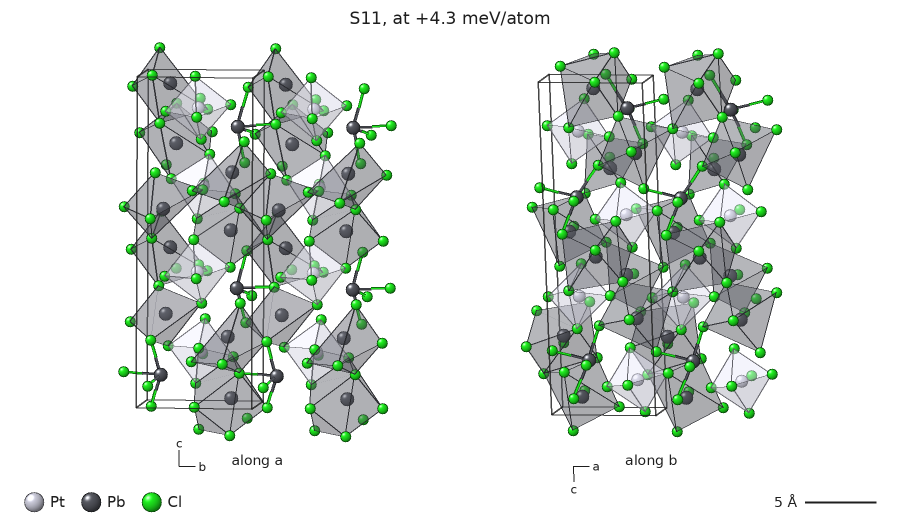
S11, at +4.3 meV/atom, seen along a (left) and along b (right), with its conventional cell outlined. Polyhedra are drawn round Pt and Pb where four to nine neighbours enclose it.

S12, with 28 atoms in the cell that was calculated:
P21; a 7.214, b 12.337, c 8.364, α 90.0, β 99.1, γ 90.0
Pt 2a 0.785 0.321 0.011
Pb 2a 0.655 0.917 0.264
Pb 2a 0.779 0.696 0.689
Pb 2a 0.119 0.562 0.329
Cl 2a 0.592 0.127 0.410
Cl 2a 0.863 0.344 0.288
Cl 2a 0.184 0.210 0.633
Cl 2a 0.986 0.498 0.602
Cl 2a 0.517 0.767 0.972
Cl 2a 0.713 0.298 0.733
Cl 2a 0.090 0.374 0.001
Cl 2a 0.315 0.000 0.015
Cl 2a 0.123 0.642 0.964
Cl 2a 0.614 0.893 0.598
Pt has 6 Cl at 2.30–2.33 Å; Pb has 6 to 8 Cl at 2.73–3.25 Å.
Volume 26.25 Å³/atom. Energy +4.5 meV/atom.
By those neighbours, no two Pt share an anion; the Pb polyhedra share corners, edges and faces with one another and form a three-dimensional network. All the bonds between cations and anions together form a three-dimensional network.

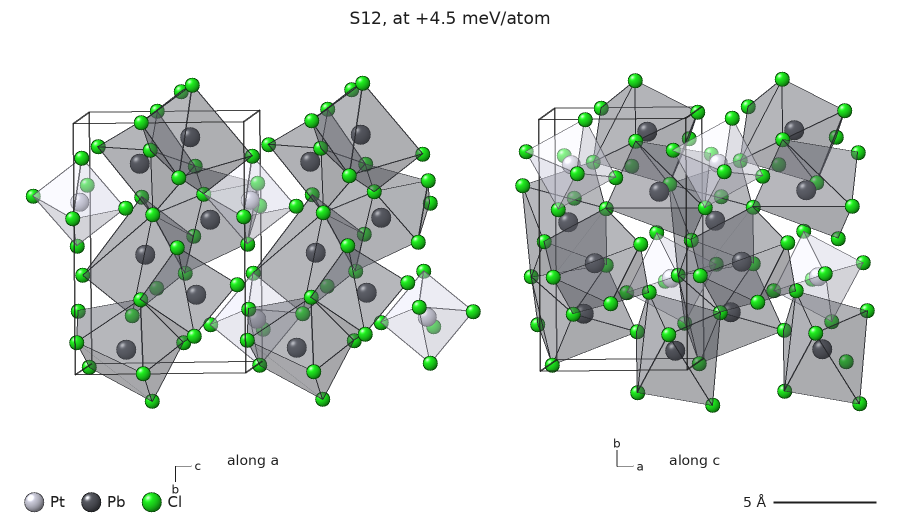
S12, at +4.5 meV/atom, seen along a (left) and along c (right), with its conventional cell outlined. Polyhedra are drawn round Pt and Pb.

S13, with 28 atoms in the cell that was calculated:
P-1; a 8.511, b 9.340, c 10.628, α 108.7, β 109.7, γ 101.4
Pt 2i 0.255 0.864 0.149
Pb 2i 0.021 0.433 0.709
Pb 2i 0.648 0.826 0.058
Pb 2i 0.667 0.706 0.481
Cl 2i 0.629 0.345 0.882
Cl 2i 0.543 0.043 0.257
Cl 2i 0.308 0.504 0.387
Cl 2i 0.150 0.157 0.684
Cl 2i 0.027 0.706 0.568
Cl 2i 0.384 0.555 0.760
Cl 2i 0.034 0.316 0.970
Cl 2i 0.846 0.922 0.819
Cl 2i 0.764 0.156 0.078
Cl 2i 0.720 0.124 0.624
Pt has 6 Cl at 2.30–2.33 Å; Pb has 5 or 6 Cl at 2.64–3.12 Å.
Volume 25.26 Å³/atom. Energy +4.5 meV/atom.
By those neighbours, no two Pt share an anion; the Pb polyhedra share corners, edges and faces with one another and form sheets. All the bonds between cations and anions together form a three-dimensional network.

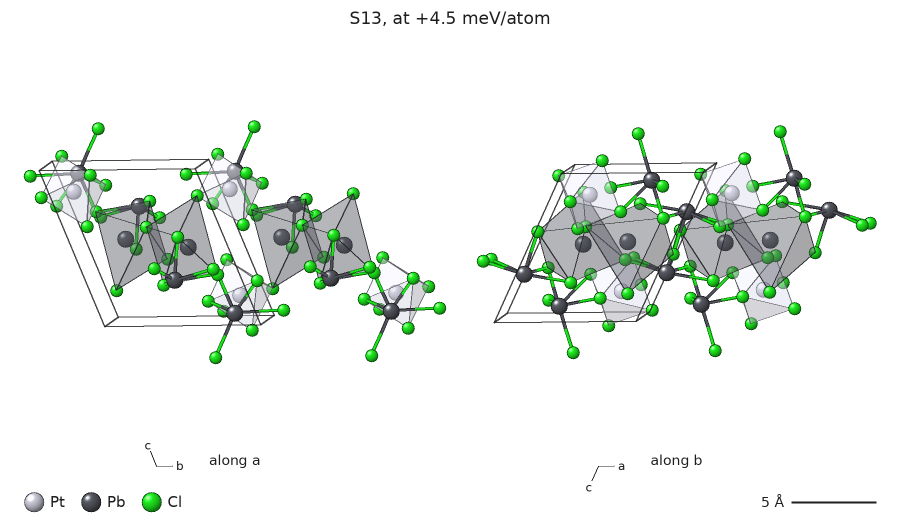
S13, at +4.5 meV/atom, seen along a (left) and along b (right), with its conventional cell outlined. Polyhedra are drawn round Pt and Pb where four to nine neighbours enclose it.

S14, with 28 atoms in the cell that was calculated:
P21; a 7.398, b 12.126, c 8.325, α 90.0, β 97.7, γ 90.0
Pt 2a 0.266 0.313 0.509
Pb 2a 0.150 0.920 0.782
Pb 2a 0.284 0.685 0.195
Pb 2a 0.545 0.534 0.783
Cl 2a 0.057 0.123 0.902
Cl 2a 0.330 0.338 0.788
Cl 2a 0.689 0.205 0.131
Cl 2a 0.497 0.492 0.099
Cl 2a 0.035 0.771 0.477
Cl 2a 0.206 0.288 0.232
Cl 2a 0.569 0.355 0.496
Cl 2a 0.806 0.999 0.516
Cl 2a 0.662 0.628 0.460
Cl 2a 0.146 0.896 0.117
Pt has 6 Cl at 2.30–2.33 Å; Pb has 4 to 7 Cl at 2.65–3.28 Å (uncounted ones from 3.34).
Volume 26.43 Å³/atom. Energy +4.6 meV/atom.
By those neighbours, no two Pt share an anion; the Pb polyhedra share corners and edges with one another and form sheets. All the bonds between cations and anions together form a three-dimensional network.

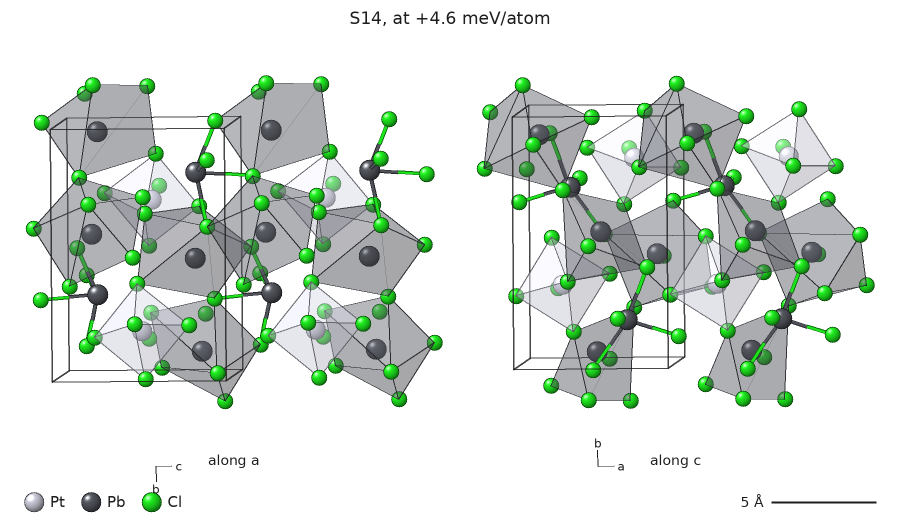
S14, at +4.6 meV/atom, seen along a (left) and along c (right), with its conventional cell outlined. Polyhedra are drawn round Pt and Pb where four to nine neighbours enclose it.

S15, with 56 atoms in the cell that was calculated:
P-1; a 10.261, b 11.776, c 12.280, α 93.0, β 96.5, γ 92.5
Pt 2i 0.746 0.000 0.755
Pt 1c 0.000 0.500 0.000
Pt 1h 0.500 0.500 0.500
Pb 2i 0.133 0.384 0.435
Pb 2i 0.387 0.621 0.080
Pb 2i 0.466 0.757 0.737
Pb 2i 0.097 0.273 0.775
Pb 2i 0.392 0.115 0.678
Pb 2i 0.096 0.876 0.816
Cl 2i 0.159 0.176 0.574
Cl 2i 0.566 0.976 0.852
Cl 2i 0.185 0.502 0.908
Cl 2i 0.081 0.669 0.705
Cl 2i 0.244 0.096 0.857
Cl 2i 0.553 0.606 0.917
Cl 2i 0.327 0.798 0.918
Cl 2i 0.632 0.494 0.665
Cl 2i 0.326 0.550 0.595
Cl 2i 0.393 0.041 0.406
Cl 2i 0.926 0.025 0.659
Cl 2i 0.114 0.961 0.086
Cl 2i 0.868 0.468 0.836
Cl 2i 0.965 0.397 0.591
Cl 2i 0.445 0.307 0.498
Cl 2i 0.780 0.807 0.765
Cl 2i 0.986 0.696 0.990
Cl 2i 0.708 0.192 0.742
Cl 2i 0.371 0.337 0.778
Cl 2i 0.268 0.892 0.646
Pt has 6 Cl at 2.30–2.33 Å; Pb has 6 or 7 Cl at 2.66–3.28 Å (uncounted ones from 3.29).
Volume 26.26 Å³/atom. Energy +5.3 meV/atom.
By those neighbours, no two Pt share an anion; the Pb polyhedra share corners, edges and faces with one another and form sheets. All the bonds between cations and anions together form a three-dimensional network.

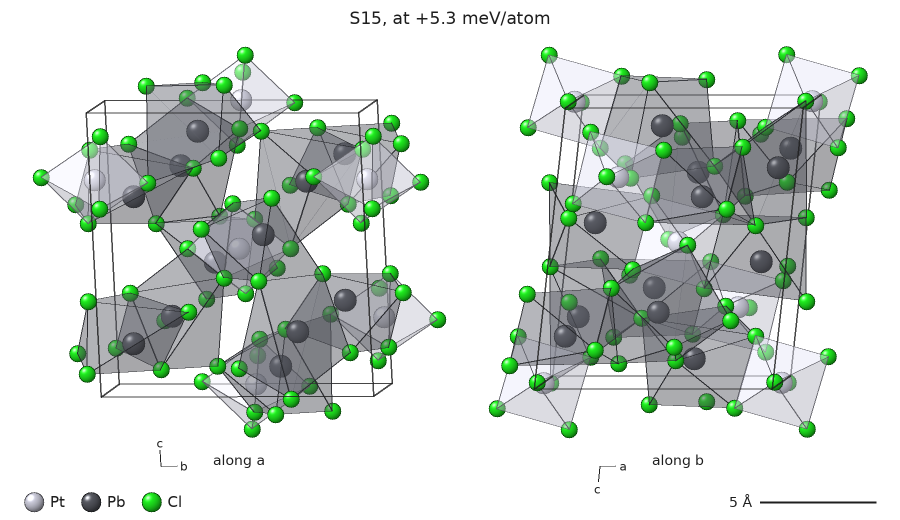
S15, at +5.3 meV/atom, seen along a (left) and along b (right), with its conventional cell outlined. Polyhedra are drawn round Pt and Pb.

S16, with 14 atoms in the cell that was calculated:
P1; a 5.784, b 6.604, c 9.841, α 93.5, β 90.1, γ 100.3
Pt 0.902 0.711 0.107
Pb 0.304 0.857 0.582
Pb 0.884 0.220 0.370
Pb 0.914 0.220 0.852
Cl 0.614 0.849 0.223
Cl 0.370 0.132 0.796
Cl 0.122 0.041 0.109
Cl 0.676 0.382 0.110
Cl 0.842 0.939 0.586
Cl 0.974 0.459 0.627
Cl 0.396 0.204 0.435
Cl 0.067 0.655 0.314
Cl 0.192 0.573 0.991
Cl 0.744 0.758 0.899
Pt has 6 Cl at 2.30–2.33 Å; Pb has 6 or 8 Cl at 2.68–3.18 Å.
Volume 26.36 Å³/atom. Energy +5.4 meV/atom.
By those neighbours, no two Pt share an anion; the Pb polyhedra share corners and edges with one another and form a three-dimensional network. All the bonds between cations and anions together form a three-dimensional network.

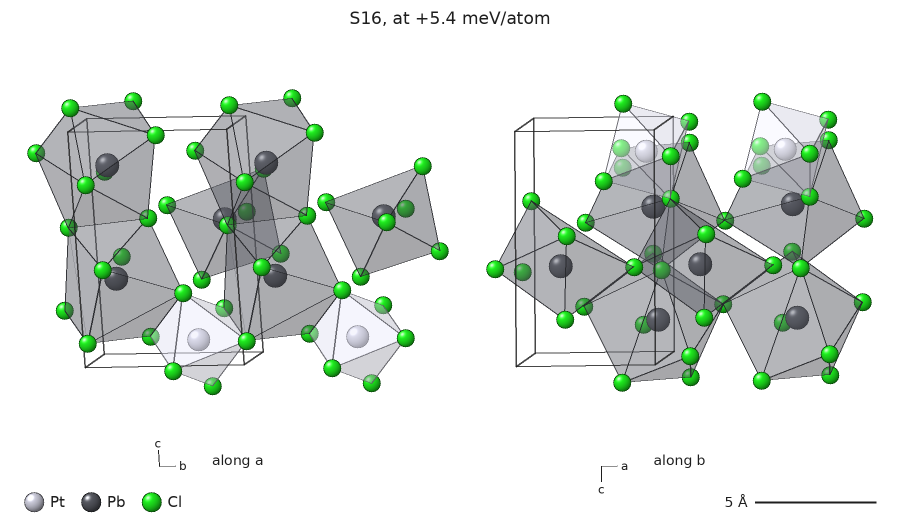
S16, at +5.4 meV/atom, seen along a (left) and along b (right), with its conventional cell outlined. Polyhedra are drawn round Pt and Pb.

S17, with 28 atoms in the cell that was calculated:
P-1; a 6.671, b 9.695, c 11.636, α 93.4, β 98.2, γ 90.9
Pt 1g 0.000 0.500 0.500
Pt 1c 0.000 0.500 0.000
Pb 2i 0.497 0.761 0.493
Pb 2i 0.502 0.242 0.006
Pb 2i 0.145 0.997 0.220
Cl 2i 0.926 0.699 0.105
Cl 2i 0.215 0.389 0.637
Cl 2i 0.540 0.172 0.756
Cl 2i 0.115 0.635 0.864
Cl 2i 0.893 0.287 0.412
Cl 2i 0.741 0.495 0.613
Cl 2i 0.323 0.506 0.103
Cl 2i 0.429 0.197 0.242
Cl 2i 0.244 0.988 0.982
Cl 2i 0.760 0.998 0.536
Pt has 6 Cl at 2.31–2.32 Å; Pb has 4 or 8 Cl at 2.66–3.33 Å (uncounted ones from 3.25).
Volume 26.55 Å³/atom. Energy +5.7 meV/atom.
By those neighbours, no two Pt share an anion; the Pb polyhedra share corners and edges with one another and form sheets. All the bonds between cations and anions together form a three-dimensional network.

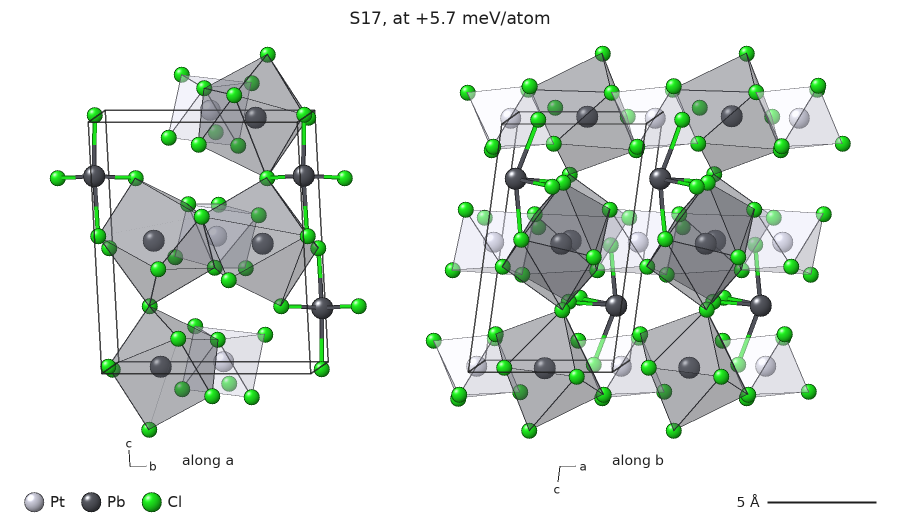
S17, at +5.7 meV/atom, seen along a (left) and along b (right), with its conventional cell outlined. Polyhedra are drawn round Pt and Pb where four to nine neighbours enclose it.

S18, with 28 atoms in the cell that was calculated:
P-1; a 7.052, b 8.197, c 12.888, α 84.4, β 89.9, γ 83.2
Pt 1b 0.000 0.000 0.500
Pt 1d 0.500 0.000 0.000
Pb 2i 0.946 0.695 0.100
Pb 2i 0.413 0.676 0.754
Pb 2i 0.419 0.727 0.386
Cl 2i 0.772 0.571 0.302
Cl 2i 0.060 0.718 0.489
Cl 2i 0.437 0.281 0.014
Cl 2i 0.697 0.415 0.804
Cl 2i 0.381 0.384 0.427
Cl 2i 0.100 0.633 0.907
Cl 2i 0.197 0.984 0.065
Cl 2i 0.701 0.012 0.423
Cl 2i 0.620 0.961 0.169
Cl 2i 0.869 0.955 0.665
Pt has 6 Cl at 2.31–2.33 Å; Pb has 5 to 8 Cl at 2.69–3.31 Å (uncounted ones from 3.24).
Volume 26.29 Å³/atom. Energy +6.0 meV/atom.
By those neighbours, no two Pt share an anion; the Pb polyhedra share corners, edges and faces with one another and form a three-dimensional network. All the bonds between cations and anions together form a three-dimensional network.

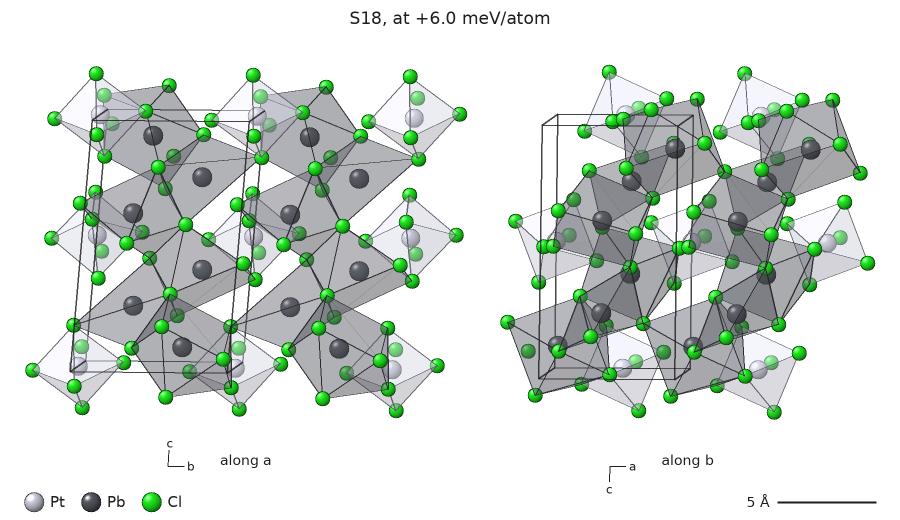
S18, at +6.0 meV/atom, seen along a (left) and along b (right), with its conventional cell outlined. Polyhedra are drawn round Pt and Pb.

S19, with 56 atoms in the cell that was calculated:
P1; a 11.463, b 12.125, c 12.372, α 103.6, β 100.8, γ 111.8
Pt 0.497 0.998 0.498
Pt 0.754 0.248 0.998
Pt 0.001 0.494 0.497
Pt 0.247 0.754 0.998
Pb 0.391 0.633 0.503
Pb 0.371 0.127 0.989
Pb 0.458 0.486 0.776
Pb 0.014 0.096 0.216
Pb 0.144 0.382 0.004
Pb 0.097 0.857 0.466
Pb 0.876 0.122 0.510
Pb 0.872 0.640 0.010
Pb 0.969 0.984 0.782
Pb 0.555 0.516 0.223
Pb 0.624 0.871 0.004
Pb 0.611 0.371 0.498
Cl 0.779 0.072 0.909
Cl 0.916 0.746 0.254
Cl 0.882 0.901 0.541
Cl 0.546 0.715 0.747
Cl 0.953 0.316 0.142
Cl 0.441 0.159 0.571
Cl 0.108 0.083 0.429
Cl 0.358 0.859 0.888
Cl 0.729 0.424 0.088
Cl 0.396 0.888 0.610
Cl 0.105 0.596 0.380
Cl 0.318 0.504 0.238
Cl 0.048 0.325 0.426
Cl 0.557 0.179 0.855
Cl 0.132 0.150 0.020
Cl 0.626 0.602 0.464
Cl 0.956 0.662 0.570
Cl 0.383 0.361 0.974
Cl 0.137 0.646 0.107
Cl 0.300 0.898 0.350
Cl 0.271 0.576 0.906
Cl 0.600 0.109 0.387
Cl 0.462 0.289 0.250
Cl 0.042 0.211 0.750
Cl 0.446 0.823 0.139
Cl 0.900 0.393 0.615
Cl 0.798 0.399 0.356
Cl 0.868 0.361 0.894
Cl 0.225 0.931 0.089
Cl 0.204 0.590 0.639
Cl 0.689 0.500 0.760
Cl 0.782 0.982 0.246
Cl 0.555 0.839 0.425
Cl 0.047 0.685 0.858
Cl 0.618 0.642 0.017
Cl 0.199 0.009 0.757
Cl 0.378 0.398 0.530
Cl 0.891 0.880 0.008
Cl 0.641 0.139 0.105
Cl 0.698 0.098 0.645
Pt has 6 Cl at 2.30–2.33 Å; Pb has 4 to 8 Cl at 2.63–3.33 Å (uncounted ones from 3.24).
Volume 26.39 Å³/atom. Energy +6.3 meV/atom.

S20, with 28 atoms in the cell that was calculated:
P21/m; a 6.872, b 11.157, c 9.866, α 90.0, β 100.5, γ 90.0
Pt 2e 0.343 0.250 0.402
Pb 2e 0.813 0.250 0.215
Pb 4f 0.768 0.061 0.816
Cl 2e 0.584 0.250 0.948
Cl 4f 0.427 0.897 0.621
Cl 4f 0.888 0.897 0.576
Cl 4f 0.172 0.510 0.895
Cl 2e 0.445 0.250 0.636
Cl 2e 0.231 0.250 0.161
Cl 2e 0.023 0.750 0.244
Pt has 6 Cl at 2.29–2.35 Å; Pb has 4 or 8 Cl at 2.68–3.10 Å.
Volume 26.56 Å³/atom. Energy +6.4 meV/atom.

S21, with 56 atoms in the cell that was calculated:
P1; a 9.771, b 12.377, c 13.229, α 67.8, β 86.7, γ 87.9
Pt 0.995 0.001 0.748
Pt 0.999 0.496 0.503
Pt 0.998 0.997 0.249
Pt 0.000 0.501 0.000
Pb 0.257 0.000 0.992
Pb 0.735 0.494 0.763
Pb 0.518 0.718 0.473
Pb 0.583 0.281 0.559
Pb 0.269 0.484 0.259
Pb 0.740 0.993 0.008
Pb 0.262 0.029 0.479
Pb 0.747 0.493 0.249
Pb 0.521 0.719 0.977
Pb 0.463 0.274 0.033
Pb 0.253 0.510 0.747
Pb 0.747 0.988 0.504
Cl 0.131 0.635 0.371
Cl 0.001 0.115 0.852
Cl 0.702 0.252 0.386
Cl 0.307 0.740 0.598
Cl 0.198 0.405 0.582
Cl 0.775 0.070 0.694
Cl 0.092 0.147 0.596
Cl 0.992 0.605 0.613
Cl 0.864 0.356 0.636
Cl 0.994 0.883 0.145
Cl 0.670 0.750 0.130
Cl 0.474 0.070 0.598
Cl 0.212 0.922 0.309
Cl 0.798 0.587 0.424
Cl 0.516 0.480 0.639
Cl 0.324 0.248 0.875
Cl 0.522 0.959 0.391
Cl 0.488 0.489 0.388
Cl 0.005 0.389 0.392
Cl 0.890 0.853 0.397
Cl 0.125 0.645 0.865
Cl 0.999 0.111 0.353
Cl 0.682 0.258 0.904
Cl 0.310 0.739 0.103
Cl 0.201 0.412 0.074
Cl 0.784 0.073 0.189
Cl 0.105 0.140 0.102
Cl 0.000 0.607 0.112
Cl 0.875 0.357 0.135
Cl 0.989 0.885 0.645
Cl 0.667 0.748 0.627
Cl 0.477 0.032 0.112
Cl 0.211 0.931 0.800
Cl 0.796 0.591 0.928
Cl 0.522 0.478 0.134
Cl 0.330 0.242 0.334
Cl 0.516 0.963 0.888
Cl 0.478 0.521 0.872
Cl 0.999 0.393 0.890
Cl 0.895 0.857 0.899
Pt has 6 Cl at 2.30–2.33 Å; Pb has 4 to 8 Cl at 2.64–3.33 Å (uncounted ones from 3.17).
Volume 26.40 Å³/atom. Energy +6.4 meV/atom.

S22, with 42 atoms in the cell that was calculated:
P1; a 5.778, b 6.635, c 29.409, α 93.0, β 90.6, γ 100.2
Pt 0.100 0.801 0.033
Pt 0.099 0.788 0.368
Pt 0.101 0.796 0.700
Pb 0.695 0.648 0.208
Pb 0.086 0.288 0.119
Pb 0.115 0.282 0.279
Pb 0.701 0.646 0.540
Pb 0.089 0.279 0.452
Pb 0.118 0.285 0.613
Pb 0.505 0.946 0.861
Pb 0.086 0.308 0.788
Pb 0.115 0.311 0.949
Cl 0.252 0.748 0.104
Cl 0.605 0.303 0.258
Cl 0.324 0.128 0.035
Cl 0.877 0.473 0.032
Cl 0.026 0.046 0.194
Cl 0.156 0.565 0.208
Cl 0.808 0.938 0.071
Cl 0.627 0.376 0.137
Cl 0.385 0.652 0.329
Cl 0.931 0.848 0.298
Cl 0.260 0.739 0.437
Cl 0.609 0.311 0.591
Cl 0.325 0.115 0.367
Cl 0.879 0.460 0.367
Cl 0.038 0.045 0.528
Cl 0.159 0.564 0.540
Cl 0.811 0.925 0.407
Cl 0.629 0.361 0.471
Cl 0.381 0.657 0.660
Cl 0.924 0.851 0.632
Cl 0.277 0.742 0.768
Cl 0.576 0.228 0.930
Cl 0.326 0.122 0.698
Cl 0.876 0.470 0.702
Cl 0.047 0.029 0.860
Cl 0.169 0.547 0.873
Cl 0.820 0.936 0.740
Cl 0.596 0.282 0.809
Cl 0.393 0.664 0.996
Cl 0.949 0.852 0.963
Pt has 6 Cl at 2.30–2.33 Å; Pb has 6 or 8 Cl at 2.67–3.28 Å.
Volume 26.38 Å³/atom. Energy +6.5 meV/atom.

S23, with 56 atoms in the cell that was calculated:
P-1; a 6.582, b 11.664, c 19.614, α 90.0, β 89.9, γ 80.1
Pt 1c 0.000 0.500 0.000
Pt 1a 0.000 0.000 0.000
Pt 1g 0.000 0.500 0.500
Pt 1b 0.000 0.000 0.500
Pb 2i 0.482 0.508 0.629
Pb 2i 0.483 0.008 0.871
Pb 2i 0.158 0.784 0.750
Pb 2i 0.821 0.223 0.749
Pb 2i 0.483 0.008 0.629
Pb 2i 0.483 0.508 0.871
Cl 2i 0.331 0.893 0.499
Cl 2i 0.326 0.386 0.496
Cl 2i 0.520 0.247 0.843
Cl 2i 0.471 0.754 0.661
Cl 2i 0.926 0.911 0.600
Cl 2i 0.944 0.428 0.893
Cl 2i 0.943 0.428 0.607
Cl 2i 0.331 0.893 0.001
Cl 2i 0.114 0.143 0.935
Cl 2i 0.674 0.613 0.996
Cl 2i 0.473 0.754 0.839
Cl 2i 0.726 0.469 0.750
Cl 2i 0.142 0.645 0.552
Cl 2i 0.927 0.912 0.900
Cl 2i 0.225 0.028 0.750
Cl 2i 0.517 0.247 0.657
Cl 2i 0.214 0.544 0.750
Cl 2i 0.733 0.989 0.750
Cl 2i 0.887 0.857 0.435
Cl 2i 0.142 0.645 0.948
Pt has 6 Cl at 2.31–2.32 Å; Pb has 4 to 8 Cl at 2.67–3.22 Å.
Volume 26.49 Å³/atom. Energy +6.5 meV/atom.

S24, with 42 atoms in the cell that was calculated:
P1; a 5.725, b 6.672, c 29.370, α 89.9, β 88.9, γ 80.5
Pt 0.188 0.196 0.965
Pt 0.727 0.870 0.564
Pt 0.197 0.118 0.298
Pb 0.782 0.316 0.805
Pb 0.177 0.718 0.881
Pb 0.129 0.752 0.724
Pb 0.709 0.392 0.484
Pb 0.736 0.350 0.649
Pb 0.212 0.595 0.379
Pb 0.593 0.014 0.138
Pb 0.179 0.627 0.210
Pb 0.201 0.666 0.049
Cl 0.347 0.267 0.895
Cl 0.692 0.607 0.737
Cl 0.411 0.873 0.964
Cl 0.963 0.519 0.966
Cl 0.175 0.972 0.805
Cl 0.218 0.461 0.792
Cl 0.898 0.068 0.926
Cl 0.706 0.683 0.858
Cl 0.203 0.383 0.671
Cl 0.737 0.096 0.724
Cl 0.954 0.548 0.565
Cl 0.674 0.627 0.404
Cl 0.015 0.004 0.603
Cl 0.569 0.804 0.635
Cl 0.889 0.936 0.494
Cl 0.243 0.362 0.458
Cl 0.498 0.191 0.564
Cl 0.439 0.734 0.527
Cl 0.482 0.255 0.337
Cl 0.030 0.054 0.368
Cl 0.368 0.192 0.229
Cl 0.662 0.747 0.069
Cl 0.423 0.796 0.299
Cl 0.968 0.440 0.296
Cl 0.135 0.924 0.138
Cl 0.252 0.411 0.125
Cl 0.913 0.983 0.259
Cl 0.681 0.664 0.188
Cl 0.480 0.326 0.003
Cl 0.031 0.126 0.035
Pt has 6 Cl at 2.30–2.33 Å; Pb has 6 to 8 Cl at 2.69–3.27 Å.
Volume 26.34 Å³/atom. Energy +6.5 meV/atom.

S25, with 42 atoms in the cell that was calculated:
P1; a 5.728, b 6.666, c 29.377, α 90.0, β 91.0, γ 99.5
Pt 0.169 0.810 0.037
Pt 0.725 0.140 0.438
Pt 0.178 0.885 0.704
Pb 0.778 0.693 0.197
Pb 0.165 0.291 0.121
Pb 0.127 0.258 0.278
Pb 0.705 0.616 0.520
Pb 0.734 0.659 0.354
Pb 0.200 0.409 0.623
Pb 0.773 0.705 0.877
Pb 0.165 0.356 0.789
Pb 0.187 0.320 0.949
Cl 0.336 0.744 0.106
Cl 0.690 0.401 0.265
Cl 0.397 0.133 0.035
Cl 0.112 0.102 0.864
Cl 0.170 0.038 0.197
Cl 0.215 0.550 0.209
Cl 0.884 0.942 0.078
Cl 0.701 0.325 0.144
Cl 0.201 0.626 0.331
Cl 0.736 0.913 0.278
Cl 0.951 0.462 0.438
Cl 0.669 0.379 0.598
Cl 0.013 0.006 0.400
Cl 0.566 0.206 0.368
Cl 0.887 0.074 0.508
Cl 0.238 0.646 0.544
Cl 0.496 0.818 0.438
Cl 0.436 0.275 0.476
Cl 0.469 0.750 0.667
Cl 0.021 0.952 0.633
Cl 0.331 0.818 0.774
Cl 0.453 0.679 0.998
Cl 0.407 0.207 0.704
Cl 0.955 0.562 0.703
Cl 0.684 0.356 0.927
Cl 0.231 0.616 0.878
Cl 0.886 0.020 0.741
Cl 0.705 0.438 0.808
Cl 0.947 0.487 0.037
Cl 0.995 0.886 0.969
Pt has 6 Cl at 2.30–2.33 Å; Pb has 6 to 8 Cl at 2.69–3.24 Å.
Volume 26.34 Å³/atom. Energy +6.6 meV/atom.

S26, with 28 atoms in the cell that was calculated:
P1; a 7.319, b 8.342, c 12.236, α 91.5, β 92.8, γ 98.8
Pt 0.247 0.496 0.198
Pt 0.767 0.502 0.697
Pb 0.176 0.789 0.573
Pb 0.336 0.223 0.817
Pb 0.138 0.826 0.953
Pb 0.471 0.224 0.474
Pb 0.706 0.792 0.305
Pb 0.810 0.200 0.090
Cl 0.055 0.900 0.378
Cl 0.320 0.774 0.175
Cl 0.694 0.221 0.678
Cl 0.991 0.094 0.882
Cl 0.675 0.119 0.290
Cl 0.373 0.894 0.781
Cl 0.425 0.089 0.018
Cl 0.529 0.909 0.505
Cl 0.073 0.493 0.748
Cl 0.944 0.515 0.234
Cl 0.172 0.221 0.223
Cl 0.546 0.474 0.160
Cl 0.462 0.514 0.645
Cl 0.840 0.781 0.715
Cl 0.833 0.507 0.512
Cl 0.162 0.461 0.014
Cl 0.695 0.492 0.879
Cl 0.332 0.535 0.383
Cl 0.170 0.128 0.602
Cl 0.834 0.875 0.097
Pt has 6 Cl at 2.30–2.33 Å; Pb has 6 or 7 Cl at 2.68–3.28 Å (uncounted ones from 3.23).
Volume 26.32 Å³/atom. Energy +6.8 meV/atom.

S46, with 56 atoms in the cell that was calculated:
P-1; a 11.273, b 12.134, c 12.388, α 97.4, β 105.4, γ 111.7
Pt 2i 0.247 0.372 0.127
Pt 2i 0.252 0.878 0.622
Pb 2i 0.168 0.736 0.971
Pb 2i 0.667 0.483 0.233
Pb 2i 0.343 0.037 0.295
Pb 2i 0.838 0.790 0.540
Pb 2i 0.198 0.603 0.349
Pb 2i 0.305 0.150 0.897
Cl 2i 0.360 0.410 0.998
Cl 2i 0.357 0.876 0.486
Cl 2i 0.580 0.929 0.273
Cl 2i 0.881 0.528 0.947
Cl 2i 0.869 0.664 0.744
Cl 2i 0.878 0.039 0.485
Cl 2i 0.083 0.685 0.517
Cl 2i 0.085 0.189 0.996
Cl 2i 0.086 0.516 0.756
Cl 2i 0.691 0.013 0.952
Cl 2i 0.275 0.484 0.537
Cl 2i 0.900 0.970 0.751
Cl 2i 0.588 0.277 0.996
Cl 2i 0.201 0.767 0.201
Cl 2i 0.410 0.236 0.488
Cl 2i 0.773 0.737 0.291
Cl 2i 0.147 0.881 0.757
Cl 2i 0.410 0.555 0.258
Cl 2i 0.620 0.725 0.800
Cl 2i 0.624 0.209 0.272
Pt has 6 Cl at 2.29–2.32 Å; Pb has 4 to 7 Cl at 2.61–3.20 Å (uncounted ones from 3.18).
Volume 26.20 Å³/atom. Energy +8.5 meV/atom.
By those neighbours, no two Pt share an anion; the Pb polyhedra share corners and edges with one another and form a three-dimensional network. All the bonds between cations and anions together form a three-dimensional network.

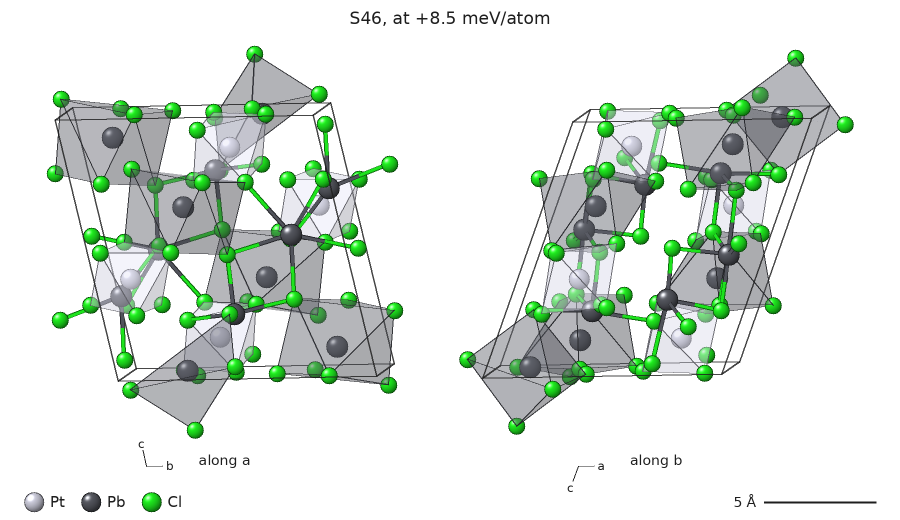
S46, at +8.5 meV/atom, seen along a (left) and along b (right), with its conventional cell outlined. Polyhedra are drawn round Pt and Pb where four to nine neighbours enclose it.

S69, with 56 atoms in the cell that was calculated:
P-1; a 11.293, b 12.223, c 12.626, α 95.7, β 108.2, γ 114.1
Pt 2i 0.506 0.753 0.248
Pt 1a 0.000 0.000 0.000
Pt 1g 0.000 0.500 0.500
Pb 2i 0.426 0.108 0.102
Pb 2i 0.081 0.655 0.154
Pb 2i 0.928 0.846 0.343
Pb 2i 0.578 0.409 0.413
Pb 1f 0.500 0.000 0.500
Pb 1e 0.500 0.500 0.000
Pb 2i 0.967 0.244 0.248
Cl 2i 0.626 0.780 0.126
Cl 2i 0.610 0.274 0.629
Cl 2i 0.825 0.307 0.382
Cl 2i 0.128 0.895 0.053
Cl 2i 0.025 0.990 0.826
Cl 2i 0.132 0.409 0.591
Cl 2i 0.333 0.053 0.629
Cl 2i 0.341 0.558 0.127
Cl 2i 0.316 0.902 0.870
Cl 2i 0.964 0.396 0.083
Cl 2i 0.542 0.860 0.669
Cl 2i 0.168 0.358 0.868
Cl 2i 0.671 0.604 0.625
Cl 2i 0.016 0.111 0.422
Cl 2i 0.819 0.139 0.634
Cl 2i 0.448 0.632 0.826
Cl 2i 0.639 0.669 0.350
Cl 2i 0.895 0.477 0.631
Cl 2i 0.795 0.814 0.916
Cl 2i 0.373 0.838 0.146
Pt has 6 Cl at 2.29–2.32 Å; Pb has 5 to 8 Cl at 2.64–3.30 Å (uncounted ones from 3.20).
Volume 26.06 Å³/atom. Energy +10.4 meV/atom.
By those neighbours, no two Pt share an anion; the Pb polyhedra share corners and edges with one another and form a three-dimensional network. All the bonds between cations and anions together form a three-dimensional network.

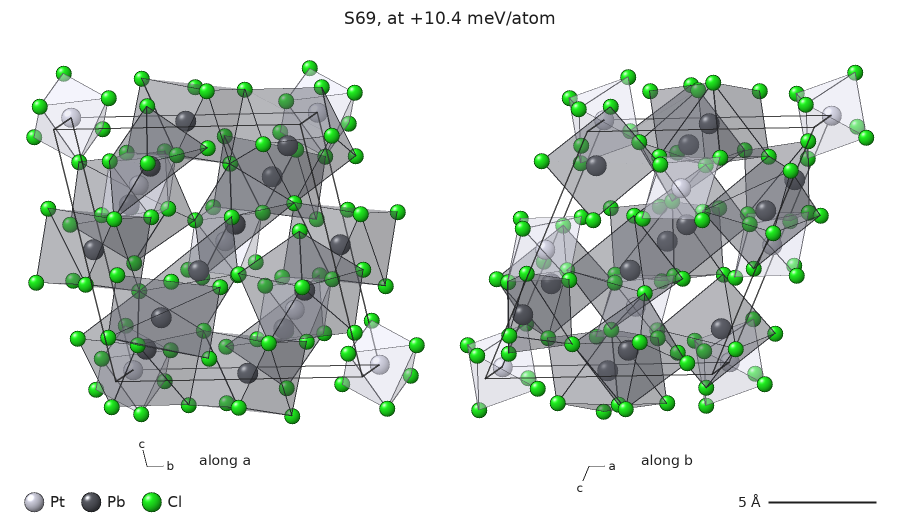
S69, at +10.4 meV/atom, seen along a (left) and along b (right), with its conventional cell outlined. Polyhedra are drawn round Pt and Pb.

The lowest state's formation energy from the elements is -0.878 eV per atom. It lies at +25.1 meV/atom against the lowest mixture of the competing phases that were tried. At 0 K in this potential, PtPb3Cl10 is unstable against decomposition into PbCl2 and PtPbCl6. In this potential, at 100, 200, 300, 450, 600 and 750 K PtPb3Cl10 is unstable, and would split into PbCl2 and PtPbCl6; at 900 K it is unstable, and would split into PbCl2, Pt and Cl2 gas.
